# Phonon polaritons: Y2V4Cu3O16, polymorph S4

The nominal charges in Y2V4Cu3O16 are Y +3, V +5, Cu +2 and O -2.

The modes are from r²SCAN+rVV10 with a Hubbard U of 3.47 eV on Cu, and the response to a field from HSE06, in our DFT code. The log of the vibrations tells of the spins and the U.

Light and a polar vibration of the same frequency mix into a phonon polariton. Its wave vector is k = 2πν√ε(ν), where ε(ν) is ε∞ plus each mode's S/(ν₀² − ν²). The strengths S follow from the Born charges and the modes, and are printed in the log of the infrared spectrum.

With ε∞ of 4.499, 4.334 and 4.654 along x, y and z, and without damping, these give the following. A dash marks a negative permittivity, at which no wave travels. Only the diagonal is used, which is approximate in a crystal of this low symmetry.

| cm⁻¹ | ε xx | ε yy | ε zz | k/2π along x, y, z's fields (cm⁻¹) |
| --- | --- | --- | --- | --- |
| 15.4 | 16.85 | 11.81 | 12.75 | 63 53 55 |
| 30.4 | 17.50 | 11.97 | 12.88 | 127 105 109 |
| 45.4 | 19.15 | 12.32 | 13.13 | 199 159 165 |
| 60.4 | 26.45 | 13.54 | 13.73 | 311 222 224 |
| 75.4 | 4.30 | 10.60 | 13.37 | 156 246 276 |
| 90.4 | 14.22 | 12.42 | 15.21 | 341 319 353 |
| 105.4 | 16.57 | 10.09 | 17.14 | 429 335 436 |
| 120.4 | 19.28 | 14.39 | 13.73 | 529 457 446 |
| 135.4 | 20.78 | 13.44 | 12.28 | 617 496 474 |
| 150.4 | 13.07 | 20.94 | 13.33 | 544 688 549 |
| 165.4 | 15.11 | 14.62 | 16.50 | 643 632 672 |
| 180.4 | 70.33 | 24.40 | 15.61 | 1513 891 713 |
| 195.4 | 44.51 | 65.12 | 30.91 | 1304 1577 1086 |
| 210.4 | -0.81 | 34.51 | 56.65 | – 1236 1584 |
| 225.4 | 82.88 | 9.96 | 5.90 | 2052 711 548 |
| 240.4 | 3.10 | 11.05 | 81.93 | 423 799 2176 |
| 255.4 | -0.58 | 14.92 | 15.78 | – 986 1015 |
| 270.4 | -0.62 | 12.66 | -19.65 | – 962 – |
| 285.4 | -92.85 | -93.01 | -2.28 | – – – |
| 300.4 | 4.95 | -5.65 | -2.04 | 668 – – |
| 315.4 | 3.33 | -2.27 | 1.08 | 575 – 327 |
| 330.4 | 7.01 | 2.53 | 11.62 | 875 525 1126 |
| 345.4 | 9.99 | 2.48 | 1.16 | 1091 544 372 |
| 360.4 | -22.86 | -3.75 | 5.13 | – – 816 |
| 375.4 | 1.75 | 3.78 | 1.91 | 497 730 519 |
| 390.4 | 33.26 | 6.88 | 5.76 | 2251 1024 937 |
| 405.4 | 4.02 | 5.68 | 12.35 | 813 967 1425 |
| 420.4 | 4.48 | 6.17 | 3.32 | 890 1044 766 |
| 435.4 | 20.56 | 7.55 | 49.91 | 1974 1196 3076 |
| 450.4 | 5.79 | 8.99 | 3.96 | 1083 1351 896 |
| 465.4 | 10.42 | 42.02 | 8.49 | 1502 3017 1356 |
| 480.4 | 10.60 | 15.24 | 8.41 | 1564 1876 1393 |
| 495.4 | 2.13 | 1.96 | 4.50 | 723 693 1051 |
| 510.4 | 5.84 | 4.94 | 6.86 | 1234 1134 1337 |
| 525.4 | 4.85 | 2.33 | -5.73 | 1158 801 – |
| 540.4 | 8.14 | 7.08 | 7.40 | 1542 1437 1470 |
| 555.4 | 7.66 | 5.88 | 7.11 | 1538 1346 1481 |
| 570.4 | 3.49 | 6.47 | 5.07 | 1066 1451 1284 |
| 585.4 | 7.29 | 7.61 | 7.61 | 1581 1615 1615 |
| 600.4 | 8.31 | 8.39 | 8.49 | 1731 1739 1749 |
| 615.4 | 9.19 | 9.24 | 9.29 | 1866 1871 1876 |
| 630.4 | 10.15 | 10.27 | 10.18 | 2008 2020 2012 |
| 645.4 | 11.31 | 11.62 | 11.27 | 2171 2200 2167 |
| 660.4 | 12.85 | 13.53 | 12.70 | 2367 2429 2354 |
| 675.4 | 15.09 | 16.60 | 14.74 | 2624 2752 2593 |
| 690.4 | 18.83 | 22.57 | 18.04 | 2996 3280 2932 |
| 705.4 | 27.30 | 41.16 | 24.87 | 3686 4526 3518 |
| 720.4 | -274.67 | -202.39 | -59.50 | – – – |
| 735.4 | -43.89 | -20.57 | -189.40 | – – – |
| 750.4 | -85.01 | -27.54 | -38.08 | – – – |
| 765.4 | -5.69 | -62.19 | -17.85 | – – – |
| 780.4 | -357.49 | -60.46 | -24.59 | – – – |
| 795.4 | -11.52 | -4.69 | -15.49 | – – – |
| 810.4 | -4.89 | 5.35 | -10.34 | – 1875 – |
| 825.4 | -3.74 | -4.67 | -5.21 | – – – |
| 840.4 | -4.41 | -2.85 | -3.32 | – – – |
| 855.4 | -2.09 | -1.91 | -1.36 | – – – |
| 870.4 | -2.27 | -1.11 | -1.32 | – – – |
| 885.4 | -0.90 | -0.27 | 0.50 | – – 625 |
| 900.4 | 0.02 | 0.50 | 2.86 | 141 634 1523 |
| 915.4 | -1.54 | -1.79 | -14.74 | – – – |
| 930.4 | 0.64 | 0.58 | -0.81 | 747 709 – |
| 945.4 | 1.76 | 1.22 | 1.45 | 1253 1042 1139 |
| 960.4 | -9.40 | -2.11 | -14.30 | – – – |
| 975.4 | 0.13 | 1.05 | -0.64 | 353 998 – |
| 990.4 | 0.84 | 1.40 | 0.37 | 906 1171 603 |
| 1005.4 | 1.21 | 1.63 | 0.88 | 1105 1283 946 |
| 1020.4 | 1.47 | 1.81 | 1.24 | 1239 1373 1135 |
| 1035.4 | 1.68 | 1.96 | 1.51 | 1344 1451 1272 |
| 1050.4 | 1.86 | 2.10 | 1.73 | 1434 1522 1383 |
| 1065.4 | 2.02 | 2.22 | 1.92 | 1513 1587 1477 |
| 1080.4 | 2.15 | 2.33 | 2.09 | 1586 1648 1561 |
| 1095.4 | 2.28 | 2.43 | 2.23 | 1652 1706 1636 |
| 1110.4 | 2.39 | 2.52 | 2.36 | 1715 1761 1706 |
| 1125.4 | 2.49 | 2.60 | 2.48 | 1774 1814 1771 |
| 1140.4 | 2.58 | 2.67 | 2.58 | 1831 1864 1832 |
| 1155.4 | 2.66 | 2.74 | 2.68 | 1885 1913 1890 |
| 1170.4 | 2.74 | 2.81 | 2.76 | 1937 1961 1946 |
| 1185.4 | 2.81 | 2.87 | 2.84 | 1987 2007 1999 |
| 1200.4 | 2.88 | 2.92 | 2.92 | 2036 2052 2051 |
| 1215.4 | 2.94 | 2.98 | 2.99 | 2084 2097 2101 |
| 1230.4 | 3.00 | 3.03 | 3.05 | 2130 2140 2150 |

Where some of the whole tensor's principal values are negative and others positive the crystal is hyperbolic, and guides light on cones. These are the ranges over which the number of negative values stays the same, leaving out those narrower than 3 cm⁻¹:

| From (cm⁻¹) | To (cm⁻¹) | Signs |
| --- | --- | --- |
| 69 | 75 | one principal value negative |
| 143 | 147 | one principal value negative |
| 154 | 158 | one principal value negative |
| 183 | 187 | one principal value negative |
| 189 | 195 | one principal value negative |
| 199 | 207 | one principal value negative |
| 208 | 212 | one principal value negative |
| 220 | 223 | two negative |
| 228 | 232 | two negative |
| 232 | 239 | one principal value negative |
| 242 | 248 | one principal value negative |
| 249 | 261 | one principal value negative |
| 265 | 268 | two negative |
| 271 | 280 | one principal value negative |
| 285 | 290 | two negative |
| 292 | 300 | two negative |
| 301 | 304 | one principal value negative |
| 313 | 324 | one principal value negative |
| 338 | 345 | one principal value negative |
| 352 | 356 | one principal value negative |
| 360 | 364 | one principal value negative |
| 371 | 375 | one principal value negative |
| 391 | 394 | one principal value negative |
| 410 | 414 | one principal value negative |
| 467 | 474 | one principal value negative |
| 482 | 488 | one principal value negative |
| 490 | 496 | one principal value negative |
| 567 | 570 | one principal value negative |
| 723 | 734 | one principal value negative |
| 734 | 744 | two negative |
| 750 | 757 | two negative |
| 757 | 764 | one principal value negative |
| 764 | 769 | two negative |
| 770 | 777 | all three negative |
| 780 | 784 | two negative |
| 784 | 802 | all three negative |
| 802 | 806 | two negative |
| 809 | 812 | two negative |
| 812 | 829 | all three negative |
| 833 | 848 | all three negative |
| 849 | 858 | all three negative |
| 858 | 864 | two negative |
| 864 | 869 | all three negative |
| 869 | 910 | two negative |
| 913 | 917 | two negative |
| 917 | 937 | one principal value negative |
| 959 | 994 | one principal value negative |

A flat face binds a surface polariton near where ε rises through −1, and a small sphere resonates where it rises through −2. Taking each axis as if it were isotropic, and leaving out crossings that lie within 1 cm⁻¹ of a mode with strength along that axis:

| Axis | ε = −1 (cm⁻¹) | ε = −2 (cm⁻¹) |
| --- | --- | --- |
| x | 73, 146, 187, 192, 205, 210, 214, 218, 221, 237, 255, 270, 283, 290, 305, 355, 363, 368, 372, 393, 493, 568, 723, 737, 762, 766, 779, 830, 860, 884, 916, 967 | 73, 146, 187, 192, 205, 210, 214, 218, 221, 236, 255, 267, 269, 283, 289, 305, 354, 362, 368, 372, 393, 493, 568, 723, 737, 762, 766, 779, 829, 856, 872, 915, 964 |
| y | 156, 184, 197, 201, 224, 232, 265, 290, 307, 318, 339, 361, 472, 485, 492, 732, 738, 758, 802, 809, 848, 862, 872, 917, 961 | 156, 184, 197, 200, 223, 231, 290, 306, 311, 316, 339, 472, 485, 492, 732, 738, 757, 801, 809, 831, 845, 855, 865, 915, 960 |
| z | 174, 200, 223, 247, 283, 302, 314, 334, 343, 373, 412, 416, 432, 437, 491, 526, 568, 741, 758, 766, 778, 805, 857, 872, 929, 973 | 223, 247, 300, 314, 342, 372, 412, 416, 432, 437, 491, 526, 740, 758, 766, 778, 805, 848, 851, 868, 925, 968 |

With a break of under 0.5 cm⁻¹ taken as none, the widest band in which ε is under −1 is 780.3–811.4 cm⁻¹ along x, 763.8–801.8 cm⁻¹ along y and 806.4–831.9 cm⁻¹ along z. Such a band can end within 1 cm⁻¹ of a mode, and so at a crossing that the table leaves out.

Along z the end at 831.9 cm⁻¹ is only a weak mode's break. With breaks of under 2 cm⁻¹ passed over, as a little damping would close them, the band goes on to 857.4 cm⁻¹.

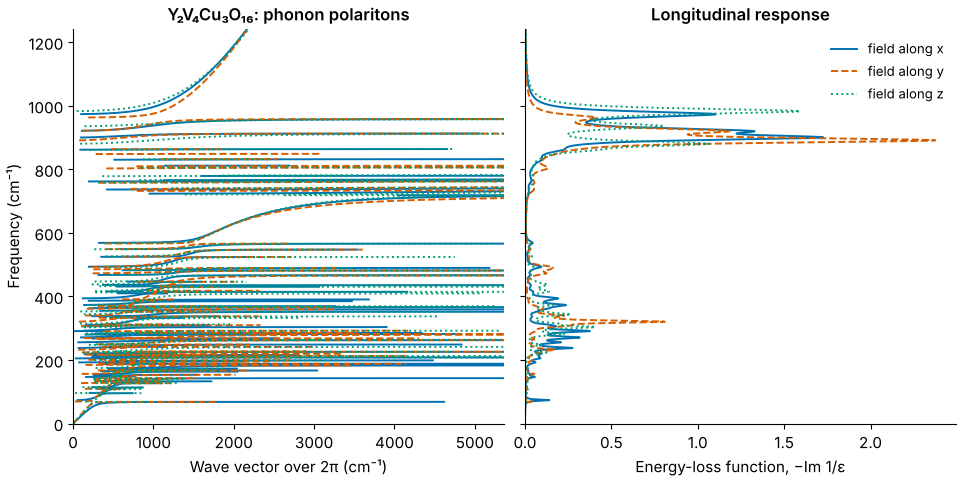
Left: the dispersion of light in polymorph S4 of Y2V4Cu3O16, without damping, for a field along each Cartesian axis. No wave travels where a curve is missing. Right: the energy-loss function with the assumed widths, which peaks at the longitudinal frequencies.

The widest ranges over which it is hyperbolic without a break, on a grid with steps of 0.21 cm⁻¹, are 869–937, 263–308 and 959–994 cm⁻¹.
